# The orderings of SmMgScInF11 on framework F2

The nominal charges in SmMgScInF11 are Sm +3, Mg +2, Sc +3, In +3 and F -1. This lists ways in which its elements can be arranged on one framework, each relaxed, atoms and cell together. These energies come from a learned interatomic potential, not from DFT, and are for static structures at zero pressure.

Framework F2 was taken from state S19. In its cell of 45 atoms, Mg, Sc, In and Sm share sites, which gives 369600 arrangements. With the shared sites taken as alike it has space group P1, and 1 symmetry operations map the cell on itself. 1388 distinct ones were relaxed. A lattice cluster expansion proposed most of them, by importance sampling, but every energy is the potential's own. In 21 the atoms left the framework as they relaxed.

The mean cell, in Å and degrees: a 5.560, b 6.622, c 16.867, α 90.5, β 88.2, γ 89.9
Its other atoms, in fractional coordinates:
F 0.088 0.993 0.802
F 0.598 0.033 0.969
F 0.865 0.326 0.719
F 0.831 0.695 0.707
F 0.365 0.470 0.894
F 0.127 0.179 0.958
F 0.858 0.344 0.055
F 0.337 0.519 0.723
F 0.869 0.488 0.882
F 0.547 0.183 0.803
F 0.577 0.814 0.818
F 0.081 0.003 0.471
F 0.606 0.023 0.633
F 0.867 0.331 0.383
F 0.872 0.704 0.374
F 0.366 0.530 0.554
F 0.150 0.834 0.625
F 0.152 0.212 0.614
F 0.352 0.517 0.383
F 0.867 0.517 0.545
F 0.563 0.200 0.477
F 0.578 0.829 0.476
F 0.119 0.005 0.127
F 0.566 0.012 0.312
F 0.584 0.147 0.135
F 0.180 0.795 0.947
F 0.304 0.315 0.234
F 0.253 0.707 0.236
F 0.068 0.031 0.300
F 0.328 0.508 0.063
F 0.827 0.461 0.222
F 0.618 0.785 0.160
F 0.841 0.714 0.034
The shared sites:
1 0.346 0.004 0.884
2 0.843 0.006 0.719
3 0.092 0.506 0.974
4 0.608 0.501 0.801
5 0.348 0.007 0.551
6 0.824 0.012 0.390
7 0.088 0.515 0.639
8 0.611 0.513 0.464
9 0.352 0.999 0.217
10 0.845 0.015 0.054
11 0.086 0.501 0.302
12 0.596 0.496 0.136

Each line gives the elements on the shared sites in that order, the space group before relaxing if it isn't P1, the number of arrangements that symmetry makes the same as this one, the relaxed volume in Å³/atom, and the energy in meV per atom above the lowest state of SmMgScInF11 that the search found. These are the 100 lowest of the 1388, in no order.

Mg Sc In In Sc Sm Mg Sm Mg Sm Sc In, ×1, 13.53, +2.3
Mg Sc Sc In In Sm Mg Sm Sc In Sm Mg, ×1, 13.58, +2.1
Mg In Sc In Sc In Mg Sm Sc Sm Mg Sm, ×1, 13.57, +1.6
Mg Sm In In Mg Sm Sc In Sc Sc Sm Mg, ×1, 13.59, +2.9
In Sm Mg Sm Mg Sm Sc In Mg In Sc Sc, ×1, 13.56, +1.7
Sc Sc Mg Sm In Sm Mg Sm Mg In Sc In, ×1, 13.57, +1.4
Mg Sm In Sc Mg Sc Sc In In Sm Mg Sm, ×1, 13.57, +1.3
Mg In Sc Sc Sc Mg Mg In Sm Sm In Sm, ×1, 13.57, +2.3
Mg Sc Sc In In Sm Mg Sm In Sc Sm Mg, ×1, 13.59, +2.7
Mg Sc In Sc Sc Sm Mg Sm Mg Sm In In, ×1, 13.53, +2.6
Mg Sm Sc Sc Mg In In Sc In Sm Mg Sm, ×1, 13.57, +1.8
Mg Sc Sc In In In Mg Sm Sc Sm Mg Sm, ×1, 13.56, +2.1
Mg Sc In In In Sm Mg Sm Mg Sm Sc Sc, ×1, 13.56, +1.9
Mg Sm Sc In Mg Sc In Sc In Sm Mg Sm, ×1, 13.55, +2.5
In Sm Mg Sm Mg Sc In Sc Sc In Mg Sm, ×1, 13.54, +2.0
Sc Sm Mg Sm Mg In In In Sc Sc Mg Sm, ×1, 13.58, +1.8
Mg In Sc In Sc Sc Mg Sm In Sm Mg Sm, ×1, 13.57, +1.4
Mg Sm In In Mg Sc Sc In Sc Sm Mg Sm, ×1, 13.54, +1.6
Sm Sc Sc Sm In Sc Mg Sm In Mg Mg In, ×1, 13.56, +2.2
Mg In Sc Sc Sc In Mg Sm In Sm Mg Sm, ×1, 13.54, +1.6
Mg Sc Sc Sc In Sm Mg Sm In In Sm Mg, ×1, 13.54, +2.7
Mg Sm In Sc Mg In Sc In Sc Sm Mg Sm, ×1, 13.57, +1.4
Sc Sm Mg Sm Mg Sc In In Sc In Mg Sm, ×1, 13.55, +1.7
Sc Sc Mg Sm In Sm Mg Sm Mg Sc In In, ×1, 13.56, +1.5
In Sm Mg Sm Mg In In Sc Sc Sc Mg Sm, ×1, 13.57, +1.3
Sm Sm In Sm Mg Sc Sc In Sc Mg Mg In, ×1, 13.54, +2.1
Mg Sc Sc In In Sc Mg Sm In Sm Mg Sm, ×1, 13.60, +2.1
Mg Sm Sc In Mg In In Sc Sc Sm Mg Sm, ×1, 13.56, +2.1
Sc In Mg Sm Sc Sm Mg Sm Mg Sc In In, ×1, 13.55, +1.7
Sc Sm Mg Sm Mg Sc In In In Sc Mg Sm, ×1, 13.58, +1.8
Mg Sc Sc Sc In In Mg Sm In Sm Mg Sm, ×1, 13.52, +2.6
Mg Sm In Sc Mg Sm Sc In Sc In Sm Mg, ×1, 13.61, +2.5
Sm Sm In Sm Mg In Sc Sc Sc Mg Mg In, ×1, 13.57, +2.3
Mg Sm Sc Sc Mg In In In Sc Sm Mg Sm, ×1, 13.56, +2.0
Sm Sc In Sm Sc Sc Mg Sm In Mg Mg In, ×1, 13.55, +2.3
Sc Sm Mg Sm Mg In In Sc In Sc Mg Sm, ×1, 13.56, +1.9
Mg Sm Sc In Mg Sc In In Sc Sm Mg Sm, ×1, 13.52, +2.3
Sm Sc In Sm In Sc Mg Sm In Mg Mg Sc, ×1, 13.54, +2.1
Mg Sc In In Sc Sc Mg Sm In Sm Mg Sm, ×1, 13.56, +1.5
Mg Sm Sc Sc Mg Sm In In Sc In Sm Mg, ×1, 13.60, +3.0
Mg Sm In In Mg In Sc Sc Sc Sm Mg Sm, ×1, 13.55, +1.6
In Sm Mg Sm Mg Sc In In Sc Sc Mg Sm, ×1, 13.56, +1.5
Sc Sm Mg Sm Mg In In Sc Sc In Mg Sm, ×1, 13.57, +1.5
Mg Sc In Sc Sc In Mg Sm In Sm Mg Sm, ×1, 13.55, +2.0
In Sm Mg Sm Mg Sm In Sc Mg Sc Sc In, ×1, 13.57, +1.3
Mg In Sc Sc Sc Sm Mg Sm Mg Sm In In, ×1, 13.54, +1.6
Mg Sm Sc Sc Mg Sc In In In Sm Mg Sm, ×1, 13.56, +1.9
Mg In In Sc In Sc Mg Sm Sc Sm Mg Sm, ×1, 13.59, +2.6
Mg Sc In In Sc In Mg Sm Sc Sm Mg Sm, ×1, 13.56, +1.7
Mg In Sc In Sc Sm Mg Sm Mg Sm Sc In, ×1, 13.57, +1.6
Sm Sc In Sm In In Mg Sm Sc Mg Mg Sc, ×1, 13.53, +3.4
In Sc Mg Sm In Sm Mg Sm Mg Sc Sc In, ×1, 13.56, +1.5
Mg Sm In In Mg Sc Sc Sc In Sm Mg Sm, ×1, 13.54, +2.0
Sc Sm Mg Sm Mg Sc In Sc In In Mg Sm, ×1, 13.55, +2.4
Mg Sm In Sc Mg In Sc Sc In Sm Mg Sm, ×1, 13.56, +1.5
In Sm Mg Sm Mg Sc Sc Sc In In Mg Sm, ×1, 13.53, +2.6
Mg Sc Sc In Sc In Mg Sm In Sm Mg Sm, ×1, 13.55, +1.6
Sc Sm Mg Sm Mg In Sc In In Sc Mg Sm, ×1, 13.56, +2.0
Mg In Sc Sc In Sc Mg Sm In Sm Mg Sm, ×1, 13.58, +2.5
Mg In Sc In In Sm Mg Sm Sc Sc Sm Mg, ×1, 13.57, +2.9
Sc Sm Mg Sm Mg In Sc In Sc In Mg Sm, ×1, 13.57, +1.6
Sc In Mg Sm In Sm Mg Sm Mg Sc Sc In, ×1, 13.62, +3.0
Mg Sm In Sc Mg Sc In In Sc Sm Mg Sm, ×1, 13.54, +1.8
Mg In Sc Sc In Sm Mg Sm Sc In Sm Mg, ×1, 13.54, +2.1
Sc In Mg Sm Sc Sm Mg Sm Mg In In Sc, ×1, 13.56, +1.5
Sm In Sc Sm In Sc Mg Sm Sc Mg Mg In, ×1, 13.54, +2.1
Sc In Sm Mg Mg Sc Sc In In Sm Mg Sm, ×1, 13.59, +2.1
In Sm Mg Sm Mg In Sc Sc Sc In Mg Sm, ×1, 13.54, +1.6
Mg Sm Sc In Mg In Sc Sc In Sm Mg Sm, ×1, 13.56, +1.7
Mg In Sc Sc In In Mg Sm Sc Sm Mg Sm, ×1, 13.57, +3.2
Sc Sm Mg Sm Mg Sc Sc In In In Mg Sm, ×1, 13.55, +2.1
In In Sm Mg Mg In Sc Sc Sc Sm Mg Sm, ×1, 13.55, +2.1
In Sm Mg Sm Mg In Sc Sc In Sc Mg Sm, ×1, 13.54, +1.8
Mg In Sc In In Sc Mg Sm Sc Sm Mg Sm, ×1, 13.60, +2.7
Mg Sc In Sc In In Mg Sm Sc Sm Mg Sm, ×1, 13.55, +2.4
Mg Sm In Sc Mg Sc In Sc In Sm Mg Sm, ×1, 13.56, +1.9
In Sm Mg Sm Mg Sc Sc In In Sc Mg Sm, ×1, 13.57, +1.5
Sc Sm Mg Sm Mg In Sc Sc In In Mg Sm, ×1, 13.53, +2.3
In In Sm Mg Mg Sc Sc In Sc Sm Mg Sm, ×1, 13.57, +2.3
Mg Sc In In In Sc Mg Sm Sc Sm Mg Sm, ×1, 13.60, +2.4
Sm Sm Sc Sm Mg Sc In In In Mg Mg Sc, ×1, 13.56, +2.3
In Sc Sm Mg Mg Sc In In Sc Sm Mg Sm, ×1, 13.61, +2.9
Mg In In Sc Sc In Mg Sm Sc Sm Mg Sm, ×1, 13.57, +1.5
Mg Sm Sc Sc Mg In Sc In In Sm Mg Sm, ×1, 13.57, +1.7
In In Mg Sm Sc Sm Mg Sm Mg Sc In Sc, ×1, 13.54, +2.5
Mg In In In Sc Sc Mg Sm Sc Sm Mg Sm, ×1, 13.57, +1.7
Mg Sm Sc In Mg Sc Sc In In Sm Mg Sm, ×1, 13.57, +1.5
Sm Sc In Sm In Sc Mg Sm Sc Mg Mg In, ×1, 13.53, +2.4
Sm In In Sm In Sc Mg Sm Sc Mg Mg Sc, ×1, 13.52, +2.5
Sc Sm Mg Sm Mg Sm In In Mg Sc In Sc, ×1, 13.52, +2.6
In Sm Mg Sm Mg Sc Sc In Sc In Mg Sm, ×1, 13.55, +1.6
Mg Sm In In Mg Sc In Sc Sc Sm Mg Sm, ×1, 13.52, +2.6
Mg Sc In Sc In Sc Mg Sm In Sm Mg Sm, ×1, 13.63, +3.2
Mg Sm In Sc Mg In In Sc Sc Sm Mg Sm, ×1, 13.58, +1.5
In Sm Mg Sm Mg In Sc In Sc Sc Mg Sm, ×1, 13.57, +1.4
Mg Sm In Sc In In Sm Mg Sc Sc Sm Mg, ×1, 13.58, +2.3
Mg In In Sc Sc Sc Mg Sm In Sm Mg Sm, ×1, 13.57, +1.3
Sm Sm In Sm Mg Sc In Sc Sc Mg Mg In, ×1, 13.54, +2.7
Mg Sm Sc In Mg In Sc In Sc Sm Mg Sm, ×1, 13.56, +1.6
Sc In Sm Mg Mg Sm Sc In Mg Sm Sc In, ×1, 13.56, +1.5

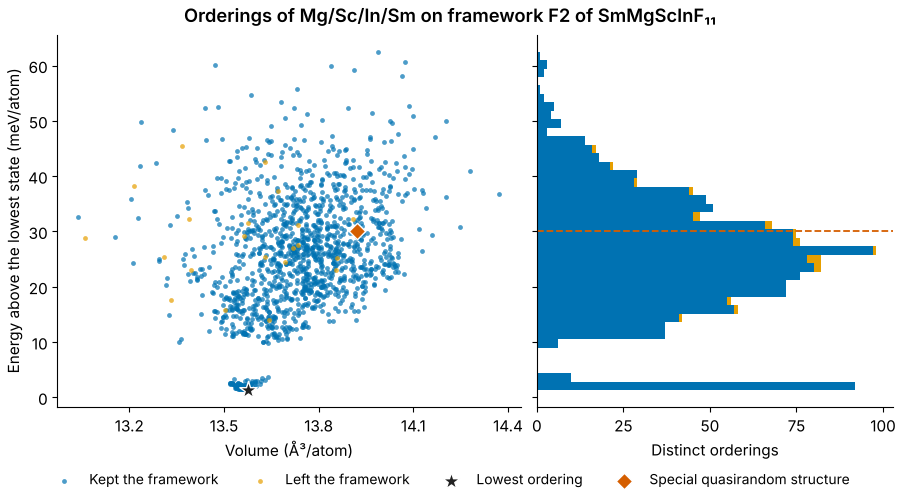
A sample of 1,388 orderings of Mg/Sc/In/Sm in the 45-atom cell of framework F2, weighted towards low energies, lies from +1.3 to +62.5 meV/atom once relaxed. The special quasirandom structure lies at +30.1. In 21 the atoms left the framework.
